# Growing a film: the amorphous limit and substrates: Fe5Pd4O2F14, polymorph S1

The nominal charges in Fe5Pd4O2F14 are Fe +2, Pd +2, O -2 and F -1.

Five copies of S1, of 100 atoms each, were melted in the learned potential at 2000 K, which is superheated and no melting point, and held there for 8 ps. Each liquid was relaxed as it stood, and also cooled from 1500 to 400 K at 34.4 K/ps and then relaxed.

To melt it, the crystal was expanded and heated in steps. The slowest element's mean square displacement in each step, as the median of the five, and then in each held liquid over its second half:
```
1200 K  0.64 Å²
1600 K  2.24 Å²
2000 K  9.30 Å²
in the liquids: 17.8 17.4 12.7 11.6 15.8 Å²
```

Energies in meV/atom at 0 K. Strongest Bragg peak (S1 has 0.79; above 0.5 not counted as a glass). Share of the nominal anions bonded to another one.
```
melt  quench   E - E(S1)  V/V(S1)  Bragg peak  paired anions
   1  at once     +191.8     1.06        0.21           0.00
   2  at once     +142.0     1.02        0.17           0.00
   3  at once     +207.6     0.97        0.18           0.00
   4  at once     +181.3     1.03        0.15           0.00
   5  at once     +149.1     1.01        0.26           0.00
   1  cooled      +103.7     0.97        0.18           0.00
   2  cooled       +75.8     0.98        0.17           0.00
   3  cooled       +91.2     1.00        0.24           0.00
   4  cooled       +94.4     0.97        0.22           0.00
   5  cooled       +95.5     0.95        0.20           0.00
at once: 5 glasses, lowest +142.0, mean +174.4, standard deviation 28.0
cooled: 5 glasses, lowest +75.8, mean +92.1, standard deviation 10.2
```

The samples are small and were cooled in picoseconds, so a real amorphous film would lie lower, and the limit is an upper bound. The standard deviation is between melts, and leaves out the error of the potential. Only lattices were compared, with nothing calculated of the interface or of reactions at it. Matches in large cells often arise by chance.

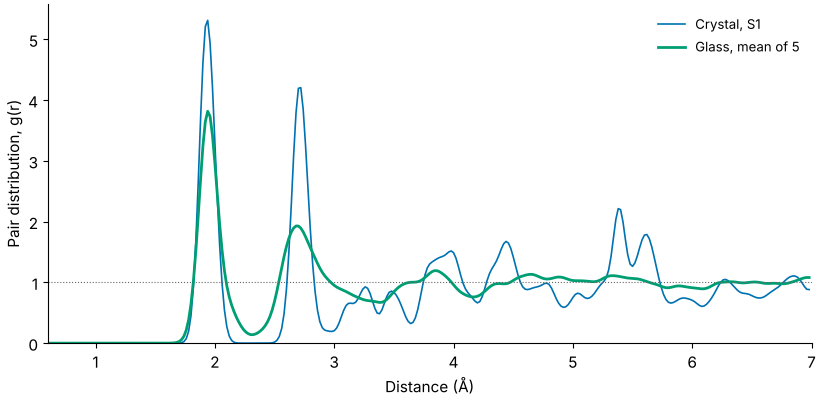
The pair distribution of all atoms in S1 and in the cooled glasses, broadened by 0.05 Å.

Each close polymorph's matches follow. Planes are indexed in the conventional cell on the first line, and a positive strain stretches the film.

```
S1: C2/c, a b c 9.240 5.544 26.754, angles 90.0 96.8 90.0, from DFT
substrates that match: 0 of 29
```

```
S2: P-1, a b c 5.371 5.399 13.394, angles 85.6 83.0 62.1, from DFT
substrates that match: 0 of 29
```

```
S5: C2/c, a b c 9.505 5.367 26.418, angles 90.0 90.2 90.0, from DFT
substrate  face        film plane  cells, film:substrate  area (Å²)  film's strains (%)
AlN        (0 0 0 1)   (0 0 1)                       1:3       25.0  +0.09 -2.11
LaAlO3     (0 0 0 1)   (0 0 1)                       1:1       24.8  -0.29 -2.49
SrTiO3     (1 1 1)     (0 0 1)                       1:1       26.3  +2.69 +0.43
SiC        (0 0 0 1)   (0 0 1)                       1:3       24.5  -0.80 -2.98
substrates that match: 4 of 29
```

```
S6: P-1, a b c 5.376 5.448 26.561, angles 91.9 91.6 119.5, from DFT
substrate  face        film plane  cells, film:substrate  area (Å²)  film's strains (%)
AlN        (0 0 0 1)   (0 0 1)                       1:3       25.0  -0.07 -1.89
LaAlO3     (0 0 0 1)   (0 0 1)                       1:1       24.8  -0.46 -2.27
SrTiO3     (1 1 1)     (0 0 1)                       1:1       26.3  +2.52 +0.65
SiC        (0 0 0 1)   (0 0 1)                       1:3       24.5  -0.96 -2.76
substrates that match: 4 of 29
```

```
S3: P-1, a b c 5.356 5.363 27.332, angles 85.0 85.0 63.1, from DFT
substrates that match: 0 of 29
```

```
S7: P1, a b c 5.390 5.401 26.878, angles 88.3 86.3 61.5, from DFT
substrate  face        film plane  cells, film:substrate  area (Å²)  film's strains (%)
AlN        (0 0 0 1)   (0 0 1)                       1:3       25.0  +0.32 -2.63
SrTiO3     (1 1 1)     (0 0 1)                       1:1       26.3  +2.92 -0.10
substrates that match: 2 of 29
```

```
S10: P1, a b c 5.401 5.460 13.454, angles 89.7 89.9 60.4, from DFT
substrate  face        film plane  cells, film:substrate  area (Å²)  film's strains (%)
SrTiO3     (1 1 1)     (0 0 1)                       1:1       26.3  +2.04 +0.49
AlN        (0 0 0 1)   (0 0 1)                       1:3       25.0  -0.54 -2.05
LaAlO3     (0 0 0 1)   (0 0 1)                       1:1       24.8  -0.92 -2.43
Pt         (1 1 1)     (0 0 1)                       1:4       26.7  +2.87 +1.30
SiC        (0 0 0 1)   (0 0 1)                       1:3       24.5  -1.42 -2.92
NaCl       (0 0 1)     (0 1 1)                       1:5       77.0  +2.78 -2.60
substrates that match: 6 of 29
```

```
S8: P1, a b c 5.359 5.428 27.498, angles 85.3 88.3 61.5, from DFT
substrate  face        film plane  cells, film:substrate  area (Å²)  film's strains (%)
AlN        (0 0 0 1)   (0 0 1)                       1:3       25.0  +0.54 -2.78
substrates that match: 1 of 29
```

```
S4: P-1, a b c 5.335 5.335 27.980, angles 85.4 85.3 63.9, from DFT
substrates that match: 0 of 29
```

Those substrates' conventional cells, in Å, as relaxed in r²SCAN+rVV10:
```
AlN      P6_3mc    3.101 3.101 4.969
LaAlO3   R-3c      5.351 5.351 13.075
SrTiO3   Pm-3m     3.897 3.897 3.897
SiC      P6_3mc    3.074 3.074 10.063
Pt       Fm-3m     3.929 3.929 3.929
NaCl     Fm-3m     5.551 5.551 5.551
```
